# The search for the structures of Er3Bi8Sb (part 1 of 2)

Er3Bi8Sb is treated as an alloy, with no charges. A search relaxed 41986 starts, in cells of up to 60 atoms, and found 3710 distinct states, numbered from the lowest. These energies come from a learned interatomic potential, not from DFT, and are for static structures at zero pressure. They are in meV per atom above the lowest state. A structure is given by its space group, its conventional cell in Å and degrees, and one atom of each site, with its Wyckoff position and fractional coordinates. Wave vectors and meshes refer to the primitive cell that was calculated, which isn't always the one printed. An atom's neighbours are those within 1.2 times the distance of its nearest, with each distance scaled by the two atoms' covalent radii, and any within the sum of those radii.

## The course of the search

Of the states, 3 lie within 5 meV/atom of the lowest, 3 within 10, 412 within 25, 1694 within 50 and 3560 within 100. After the first search, 3 more lineages each began from starts of their own, and then all were merged. Before the merger the first search ended at +24.1 meV/atom, and the others at +14.4, +24.4 and +24.0. No start reached the lowest state directly: it came from changing or reordering another, so a lower state may well exist. Within 50 meV/atom of it, starts reached 1689 states, 1220 of them only once and 108 twice. By the Chao1 estimate about 6822 more in that range were missed.

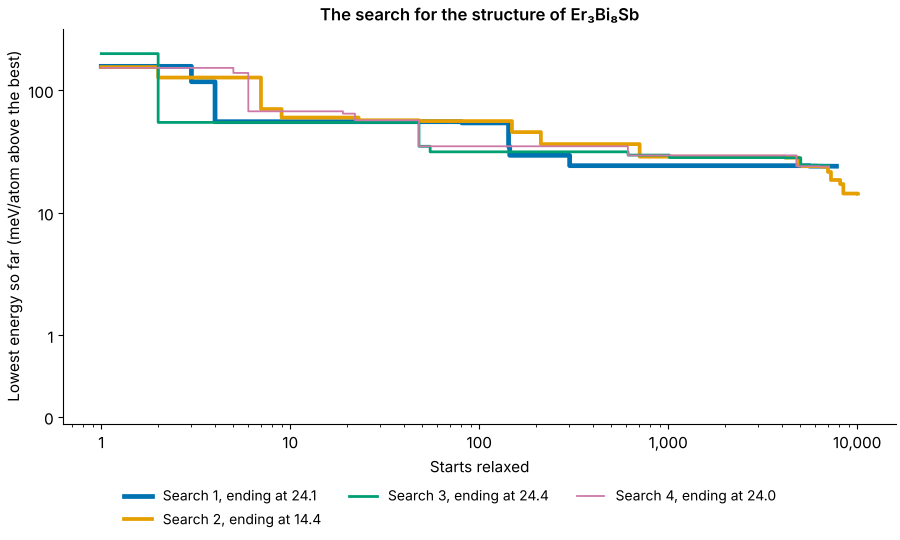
The lowest energy against the number of starts in 4 independent searches, which ended at 24.1, 14.4, 24.4 and 24.0 meV/atom above the lowest state. They were then merged, and 9,900 more starts, not shown, lowered it by 14.4 meV/atom. The energy axis is linear up to 1 meV/atom and logarithmic above.

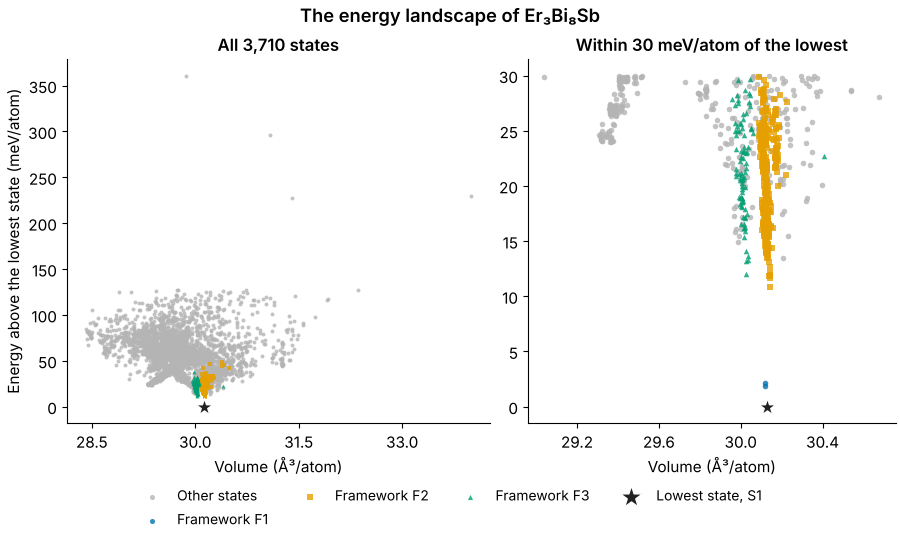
The energy and volume of the 3,710 states that the search relaxed fully, of which 715 lie within 30 meV/atom of the lowest. The lowest, S1, has space group Cm and 30.13 Å³/atom. Only the lower starts were followed to the end, so high states are under-counted. A framework's colour marks any state that loosely matches its geometry, in a cell of any size.

## The low-lying structures

S1, with 24 atoms in the cell that was calculated:
Cm; a 33.181, b 4.261, c 10.308, α 90.0, β 97.1, γ 90.0
Er 2a 0.467 0.000 0.022
Er 2a 0.085 0.500 0.272
Er 2a 0.107 0.000 0.801
Er 2a 0.211 0.000 0.632
Er 2a 0.189 0.500 0.103
Er 2a 0.329 0.000 0.882
Bi 2a 0.114 0.000 0.498
Bi 2a 0.057 0.500 0.953
Bi 2a 0.470 0.000 0.373
Bi 2a 0.382 0.000 0.197
Bi 2a 0.499 0.500 0.793
Bi 2a 0.014 0.000 0.208
Bi 2a 0.054 0.500 0.589
Bi 2a 0.414 0.000 0.705
Bi 2a 0.398 0.500 0.451
Bi 2a 0.326 0.000 0.531
Bi 2a 0.242 0.000 0.316
Bi 2a 0.282 0.500 0.696
Bi 2a 0.297 0.500 0.112
Bi 2a 0.398 0.500 0.951
Bi 2a 0.239 0.000 0.952
Bi 2a 0.182 0.500 0.406
Sb 2a 0.124 0.000 0.109
Sb 2a 0.173 0.500 0.795
Er has 10 or 12 neighbours at 3.05–4.26 Å (uncounted ones from 4.06); Bi has 4 to 9 neighbours at 3.14–4.06 Å (uncounted ones from 3.33, among them Sb); Sb has 5 neighbours at 3.05–3.16 Å.
Volume 30.13 Å³/atom. Energy 0.0 meV/atom.

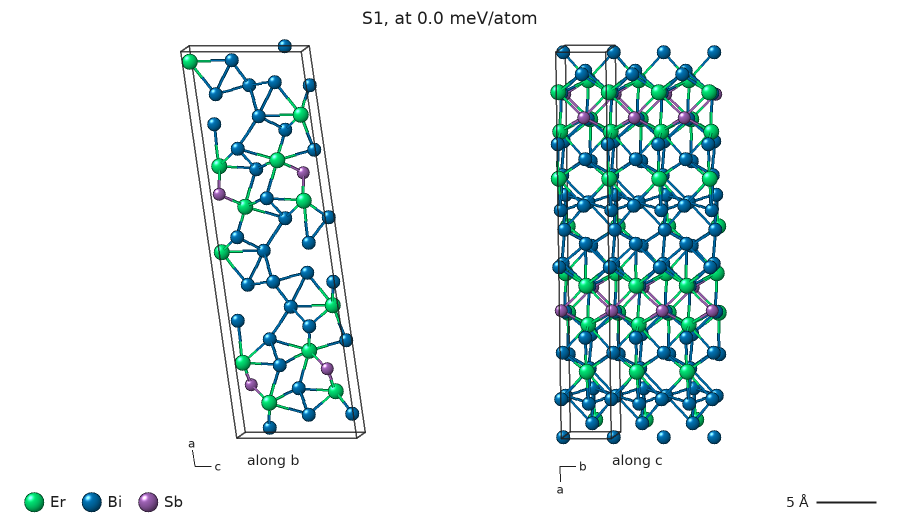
S1, at 0.0 meV/atom, seen along b (left) and along c (right), with its conventional cell outlined.

S2, with 48 atoms in the cell that was calculated:
P1; a 8.511, b 11.163, c 16.728, α 93.9, β 97.3, γ 112.4
Er 0.250 0.024 0.936
Er 0.436 0.274 0.165
Er 0.454 0.800 0.214
Er 0.421 0.630 0.422
Er 0.402 0.103 0.381
Er 0.606 0.880 0.659
Er 0.742 0.024 0.936
Er 0.921 0.274 0.165
Er 0.953 0.798 0.214
Er 0.921 0.631 0.423
Er 0.892 0.103 0.381
Er 0.104 0.881 0.659
Bi 0.305 0.496 0.227
Bi 0.755 0.953 0.115
Bi 0.427 0.372 0.941
Bi 0.289 0.197 0.765
Bi 0.896 0.793 0.998
Bi 0.111 0.208 0.027
Bi 0.119 0.115 0.248
Bi 0.572 0.590 0.108
Bi 0.560 0.705 0.828
Bi 0.674 0.450 0.796
Bi 0.426 0.529 0.652
Bi 0.279 0.315 0.483
Bi 0.738 0.693 0.565
Bi 0.454 0.110 0.595
Bi 0.926 0.952 0.798
Bi 0.595 0.950 0.480
Bi 0.543 0.405 0.362
Bi 0.807 0.499 0.229
Bi 0.256 0.953 0.115
Bi 0.916 0.372 0.941
Bi 0.790 0.197 0.765
Bi 0.396 0.792 0.998
Bi 0.072 0.589 0.108
Bi 0.060 0.706 0.829
Bi 0.175 0.451 0.797
Bi 0.930 0.531 0.653
Bi 0.780 0.317 0.484
Bi 0.239 0.695 0.565
Bi 0.954 0.110 0.594
Bi 0.424 0.950 0.796
Bi 0.095 0.951 0.478
Bi 0.043 0.405 0.362
Sb 0.734 0.795 0.345
Sb 0.611 0.209 0.025
Sb 0.616 0.109 0.247
Sb 0.234 0.795 0.345
Er has 10 to 12 neighbours at 3.04–4.26 Å (uncounted ones from 3.96); Bi has 4 to 9 neighbours at 3.11–4.08 Å (uncounted ones from 3.30); Sb has 5 or 6 neighbours at 3.04–3.16 Å.
Volume 30.12 Å³/atom. Energy +1.9 meV/atom.

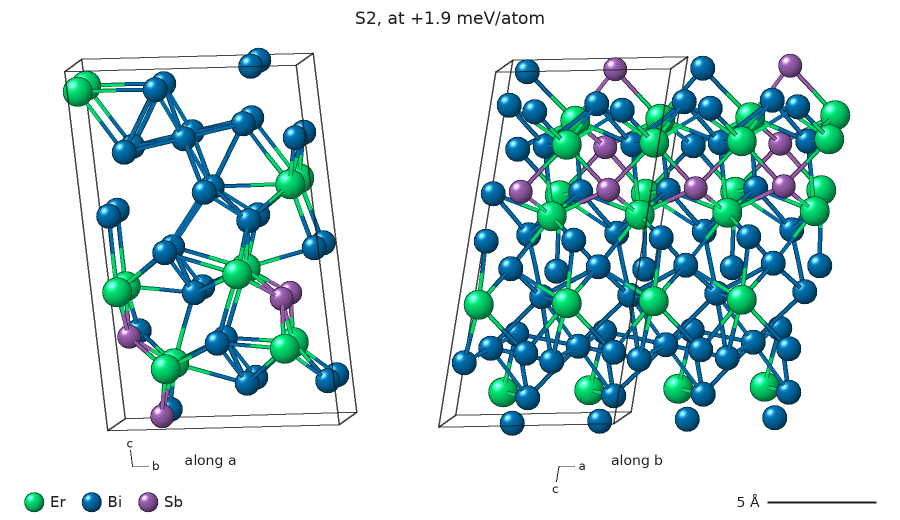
S2, at +1.9 meV/atom, seen along a (left) and along b (right), with its conventional cell outlined.

S3, with 48 atoms in the cell that was calculated:
P1; a 8.526, b 11.144, c 16.735, α 93.8, β 97.3, γ 112.5
Er 0.244 0.020 0.934
Er 0.423 0.277 0.168
Er 0.452 0.796 0.214
Er 0.421 0.632 0.420
Er 0.393 0.105 0.381
Er 0.605 0.881 0.658
Er 0.743 0.021 0.934
Er 0.938 0.277 0.168
Er 0.954 0.801 0.214
Er 0.921 0.632 0.422
Er 0.903 0.105 0.381
Er 0.104 0.879 0.659
Bi 0.754 0.953 0.115
Bi 0.422 0.372 0.939
Bi 0.289 0.196 0.764
Bi 0.896 0.791 0.000
Bi 0.110 0.207 0.025
Bi 0.567 0.586 0.110
Bi 0.560 0.705 0.829
Bi 0.674 0.450 0.795
Bi 0.428 0.532 0.653
Bi 0.280 0.319 0.483
Bi 0.737 0.695 0.564
Bi 0.455 0.111 0.594
Bi 0.924 0.950 0.796
Bi 0.595 0.952 0.478
Bi 0.542 0.407 0.361
Bi 0.806 0.498 0.229
Bi 0.256 0.953 0.115
Bi 0.920 0.373 0.940
Bi 0.790 0.197 0.765
Bi 0.395 0.791 0.999
Bi 0.611 0.208 0.028
Bi 0.619 0.114 0.248
Bi 0.075 0.587 0.110
Bi 0.059 0.704 0.828
Bi 0.174 0.451 0.795
Bi 0.928 0.530 0.651
Bi 0.779 0.317 0.481
Bi 0.240 0.695 0.564
Bi 0.954 0.111 0.594
Bi 0.424 0.950 0.796
Bi 0.096 0.951 0.480
Bi 0.046 0.407 0.361
Sb 0.307 0.499 0.229
Sb 0.116 0.109 0.247
Sb 0.736 0.797 0.345
Sb 0.234 0.797 0.345
Er has 10 to 12 neighbours at 3.04–4.26 Å (uncounted ones from 4.02); Bi has 4 to 9 neighbours at 3.09–4.13 Å (uncounted ones from 3.27); Sb has 5 or 6 neighbours at 3.04–3.29 Å (uncounted ones from 3.27).
Volume 30.12 Å³/atom. Energy +2.2 meV/atom.

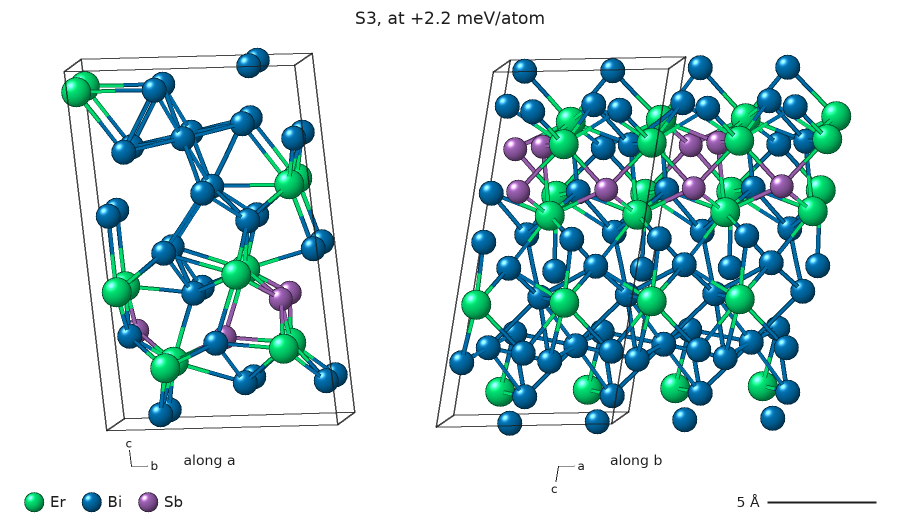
S3, at +2.2 meV/atom, seen along a (left) and along b (right), with its conventional cell outlined.

S4, with 24 atoms in the cell that was calculated:
Cm; a 33.391, b 4.234, c 10.334, α 90.0, β 98.0, γ 90.0
Er 2a 0.035 0.500 0.542
Er 2a 0.419 0.000 0.725
Er 2a 0.393 0.500 0.208
Er 2a 0.289 0.500 0.377
Er 2a 0.314 0.000 0.909
Er 2a 0.171 0.500 0.113
Bi 2a 0.029 0.500 0.898
Bi 2a 0.383 0.500 0.509
Bi 2a 0.443 0.000 0.047
Bi 2a 0.115 0.500 0.809
Bi 2a 0.002 0.000 0.281
Bi 2a 0.489 0.500 0.697
Bi 2a 0.445 0.000 0.407
Bi 2a 0.093 0.500 0.303
Bi 2a 0.110 0.000 0.580
Bi 2a 0.180 0.500 0.474
Bi 2a 0.261 0.500 0.700
Bi 2a 0.218 0.000 0.305
Bi 2a 0.205 0.000 0.896
Bi 2a 0.096 0.000 0.075
Bi 2a 0.263 0.500 0.057
Bi 2a 0.320 0.000 0.606
Sb 2a 0.382 0.500 0.898
Sb 2a 0.328 0.000 0.215
Er has 10 or 12 neighbours at 3.05–4.23 Å (uncounted ones from 3.85); Bi has 4 to 8 neighbours at 3.12–3.90 Å (uncounted ones from 3.30); Sb has 5 or 7 neighbours at 3.05–3.18 Å.
Volume 30.14 Å³/atom. Energy +10.8 meV/atom.

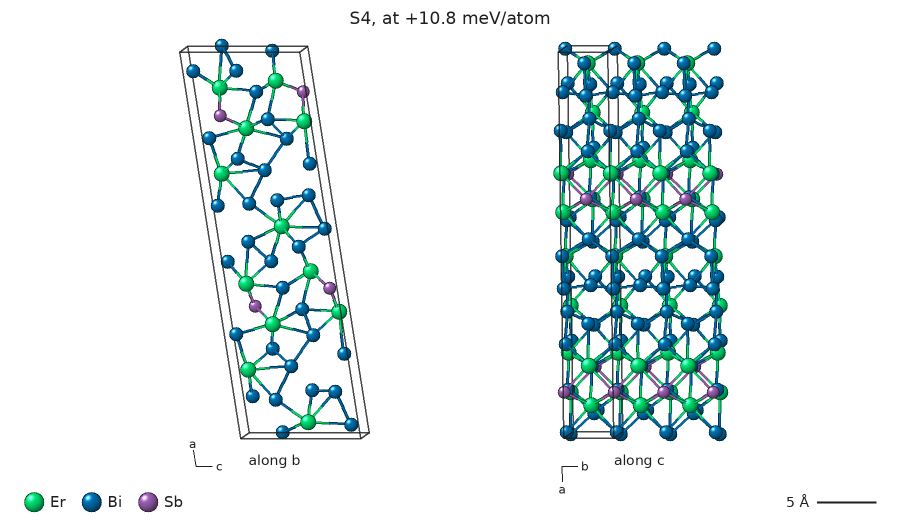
S4, at +10.8 meV/atom, seen along b (left) and along c (right), with its conventional cell outlined.

S5, with 48 atoms in the cell that was calculated:
P1; a 8.467, b 11.169, c 16.832, α 94.7, β 97.2, γ 112.3
Er 0.547 0.548 0.367
Er 0.065 0.723 0.140
Er 0.552 0.209 0.085
Er 0.584 0.377 0.876
Er 0.616 0.909 0.923
Er 0.394 0.114 0.639
Er 0.037 0.548 0.367
Er 0.580 0.723 0.140
Er 0.052 0.209 0.085
Er 0.084 0.378 0.876
Er 0.107 0.909 0.923
Er 0.893 0.115 0.639
Bi 0.210 0.899 0.355
Bi 0.198 0.511 0.065
Bi 0.244 0.048 0.184
Bi 0.214 0.811 0.527
Bi 0.145 0.286 0.303
Bi 0.345 0.699 0.277
Bi 0.927 0.408 0.187
Bi 0.450 0.304 0.482
Bi 0.847 0.582 0.519
Bi 0.079 0.475 0.657
Bi 0.730 0.698 0.819
Bi 0.719 0.899 0.355
Bi 0.763 0.307 0.733
Bi 0.576 0.473 0.656
Bi 0.051 0.897 0.706
Bi 0.087 0.078 0.489
Bi 0.696 0.508 0.063
Bi 0.748 0.048 0.184
Bi 0.713 0.811 0.528
Bi 0.644 0.284 0.302
Bi 0.387 0.892 0.061
Bi 0.427 0.408 0.187
Bi 0.948 0.305 0.483
Bi 0.346 0.581 0.516
Bi 0.262 0.306 0.733
Bi 0.411 0.057 0.823
Bi 0.964 0.607 0.939
Bi 0.231 0.700 0.820
Bi 0.911 0.059 0.822
Bi 0.585 0.074 0.489
Bi 0.551 0.897 0.707
Bi 0.465 0.607 0.939
Sb 0.891 0.899 0.063
Sb 0.772 0.215 0.954
Sb 0.272 0.215 0.954
Sb 0.847 0.701 0.279
Er has 10 to 12 neighbours at 3.05–4.24 Å (uncounted ones from 3.92); Bi has 5 to 9 neighbours at 3.06–3.93 Å (uncounted ones from 3.31); Sb has 5 to 7 neighbours at 3.05–3.17 Å.
Volume 30.14 Å³/atom. Energy +11.7 meV/atom.

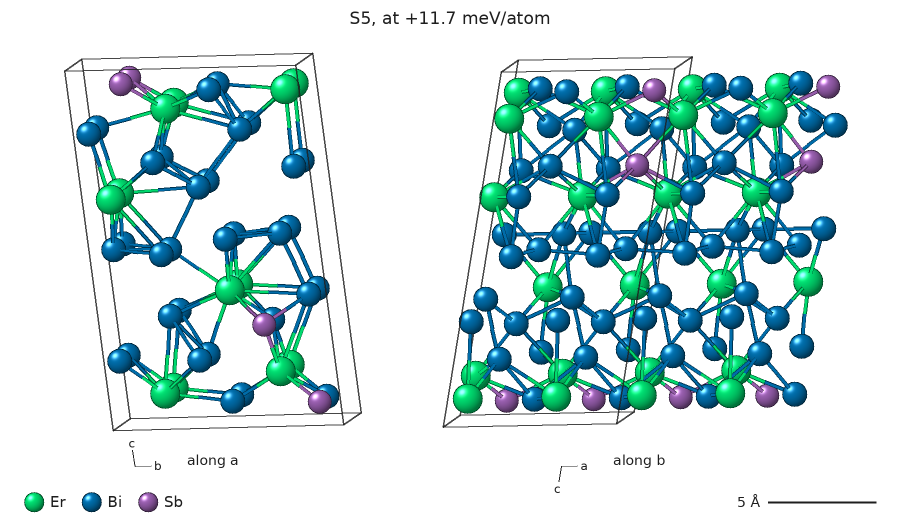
S5, at +11.7 meV/atom, seen along a (left) and along b (right), with its conventional cell outlined.

S6, with 48 atoms in the cell that was calculated:
P1; a 8.483, b 11.153, c 16.834, α 94.7, β 97.2, γ 112.4
Er 0.538 0.543 0.071
Er 0.578 0.720 0.839
Er 0.553 0.212 0.786
Er 0.584 0.376 0.581
Er 0.615 0.907 0.624
Er 0.392 0.113 0.341
Er 0.040 0.542 0.071
Er 0.063 0.720 0.839
Er 0.051 0.207 0.788
Er 0.083 0.377 0.578
Er 0.105 0.907 0.624
Er 0.894 0.116 0.341
Bi 0.713 0.899 0.058
Bi 0.245 0.047 0.886
Bi 0.713 0.811 0.230
Bi 0.143 0.285 0.003
Bi 0.844 0.697 0.981
Bi 0.429 0.409 0.889
Bi 0.447 0.302 0.186
Bi 0.346 0.581 0.221
Bi 0.577 0.473 0.359
Bi 0.729 0.696 0.522
Bi 0.263 0.306 0.436
Bi 0.550 0.895 0.409
Bi 0.085 0.075 0.191
Bi 0.410 0.056 0.525
Bi 0.466 0.605 0.642
Bi 0.216 0.900 0.057
Bi 0.196 0.509 0.766
Bi 0.745 0.047 0.886
Bi 0.212 0.810 0.229
Bi 0.643 0.283 0.004
Bi 0.343 0.697 0.978
Bi 0.387 0.892 0.763
Bi 0.924 0.409 0.888
Bi 0.949 0.304 0.187
Bi 0.846 0.580 0.221
Bi 0.078 0.474 0.361
Bi 0.230 0.698 0.524
Bi 0.761 0.306 0.436
Bi 0.050 0.895 0.409
Bi 0.586 0.076 0.191
Bi 0.909 0.057 0.523
Bi 0.961 0.604 0.642
Sb 0.696 0.508 0.766
Sb 0.891 0.898 0.765
Sb 0.270 0.214 0.657
Sb 0.773 0.214 0.657
Er has 10 to 12 neighbours at 3.04–4.24 Å (uncounted ones from 3.85); Bi has 5 to 8 neighbours at 3.12–3.97 Å (uncounted ones from 3.31); Sb has 5 to 8 neighbours at 3.04–3.20 Å.
Volume 30.14 Å³/atom. Energy +11.8 meV/atom.

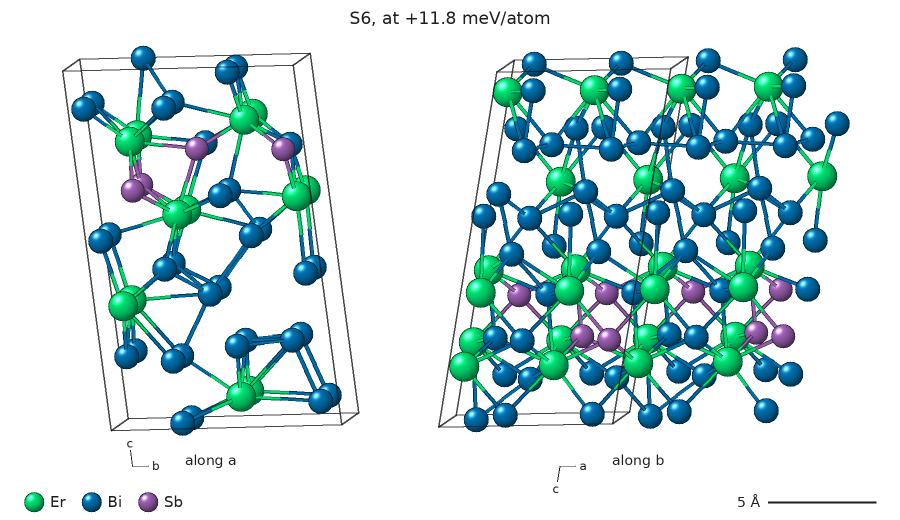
S6, at +11.8 meV/atom, seen along a (left) and along b (right), with its conventional cell outlined.

S7, with 48 atoms in the cell that was calculated:
P1; a 8.484, b 10.315, c 16.834, α 82.0, β 82.8, γ 90.0
Er 0.730 0.458 0.070
Er 0.798 0.280 0.839
Er 0.552 0.792 0.788
Er 0.604 0.624 0.578
Er 0.847 0.093 0.624
Er 0.664 0.886 0.342
Er 0.233 0.458 0.070
Er 0.281 0.280 0.839
Er 0.053 0.790 0.785
Er 0.104 0.624 0.581
Er 0.339 0.093 0.624
Er 0.164 0.887 0.341
Bi 0.733 0.101 0.057
Bi 0.558 0.491 0.766
Bi 0.781 0.954 0.886
Bi 0.693 0.191 0.229
Bi 0.998 0.718 0.004
Bi 0.505 0.303 0.978
Bi 0.558 0.109 0.763
Bi 0.780 0.591 0.888
Bi 0.701 0.698 0.186
Bi 0.944 0.422 0.220
Bi 0.659 0.527 0.360
Bi 0.618 0.303 0.524
Bi 0.891 0.695 0.436
Bi 0.897 0.106 0.408
Bi 0.951 0.925 0.190
Bi 0.618 0.945 0.525
Bi 0.841 0.396 0.642
Bi 0.236 0.101 0.057
Bi 0.275 0.954 0.886
Bi 0.191 0.191 0.229
Bi 0.499 0.716 0.002
Bi 0.004 0.303 0.981
Bi 0.274 0.592 0.888
Bi 0.204 0.699 0.185
Bi 0.444 0.420 0.221
Bi 0.159 0.529 0.358
Bi 0.119 0.304 0.522
Bi 0.389 0.695 0.436
Bi 0.397 0.106 0.409
Bi 0.452 0.927 0.192
Bi 0.118 0.944 0.524
Bi 0.336 0.396 0.642
Sb 0.833 0.787 0.656
Sb 0.058 0.492 0.765
Sb 0.058 0.102 0.764
Sb 0.337 0.787 0.656
Er has 10 to 12 neighbours at 3.04–4.25 Å (uncounted ones from 3.85); Bi has 5 to 8 neighbours at 3.12–3.97 Å (uncounted ones from 3.30); Sb has 5 to 8 neighbours at 3.04–3.20 Å.
Volume 30.14 Å³/atom. Energy +11.9 meV/atom.

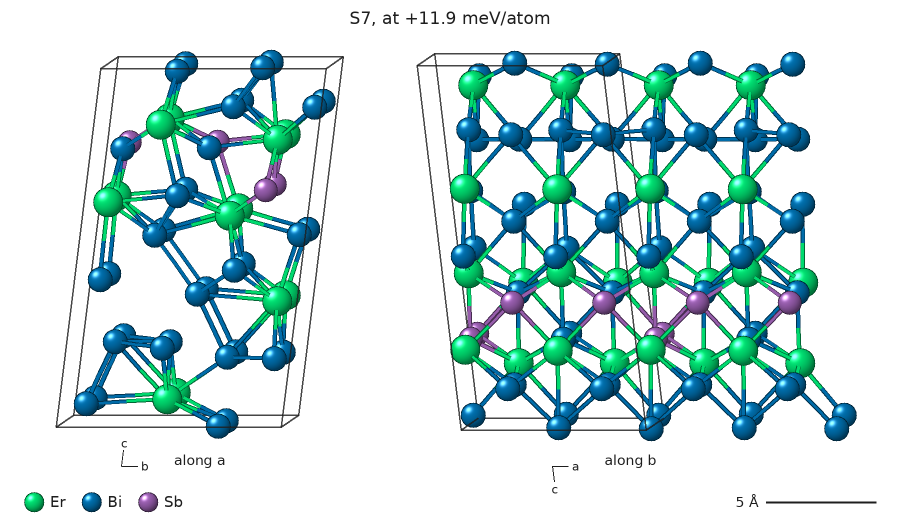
S7, at +11.9 meV/atom, seen along a (left) and along b (right), with its conventional cell outlined.

S8, with 48 atoms in the cell that was calculated:
P1; a 8.463, b 11.176, c 16.826, α 94.7, β 97.2, γ 112.2
Er 0.041 0.543 0.370
Er 0.576 0.723 0.138
Er 0.551 0.209 0.085
Er 0.079 0.377 0.874
Er 0.616 0.908 0.923
Er 0.401 0.118 0.642
Er 0.538 0.543 0.370
Er 0.068 0.723 0.138
Er 0.052 0.208 0.085
Er 0.586 0.376 0.874
Er 0.107 0.910 0.923
Er 0.891 0.119 0.641
Bi 0.214 0.899 0.357
Bi 0.696 0.508 0.063
Bi 0.245 0.047 0.185
Bi 0.215 0.811 0.529
Bi 0.643 0.283 0.303
Bi 0.844 0.697 0.279
Bi 0.427 0.408 0.188
Bi 0.949 0.303 0.485
Bi 0.345 0.579 0.520
Bi 0.582 0.472 0.658
Bi 0.231 0.701 0.820
Bi 0.715 0.899 0.357
Bi 0.263 0.306 0.733
Bi 0.072 0.474 0.659
Bi 0.052 0.899 0.707
Bi 0.087 0.075 0.492
Bi 0.197 0.509 0.064
Bi 0.747 0.047 0.185
Bi 0.712 0.811 0.529
Bi 0.143 0.283 0.303
Bi 0.344 0.698 0.277
Bi 0.388 0.893 0.061
Bi 0.927 0.408 0.188
Bi 0.448 0.302 0.484
Bi 0.847 0.582 0.519
Bi 0.411 0.058 0.824
Bi 0.463 0.605 0.937
Bi 0.731 0.699 0.819
Bi 0.911 0.059 0.823
Bi 0.586 0.075 0.489
Bi 0.551 0.897 0.707
Bi 0.964 0.607 0.939
Sb 0.891 0.898 0.063
Sb 0.772 0.215 0.955
Sb 0.273 0.217 0.954
Sb 0.763 0.309 0.733
Er has 10 or 11 neighbours at 3.04–4.21 Å (uncounted ones from 3.84); Bi has 4 to 8 neighbours at 3.05–3.87 Å (uncounted ones from 3.29); Sb has 5 to 7 neighbours at 3.04–3.18 Å.
Volume 30.14 Å³/atom. Energy +11.9 meV/atom.

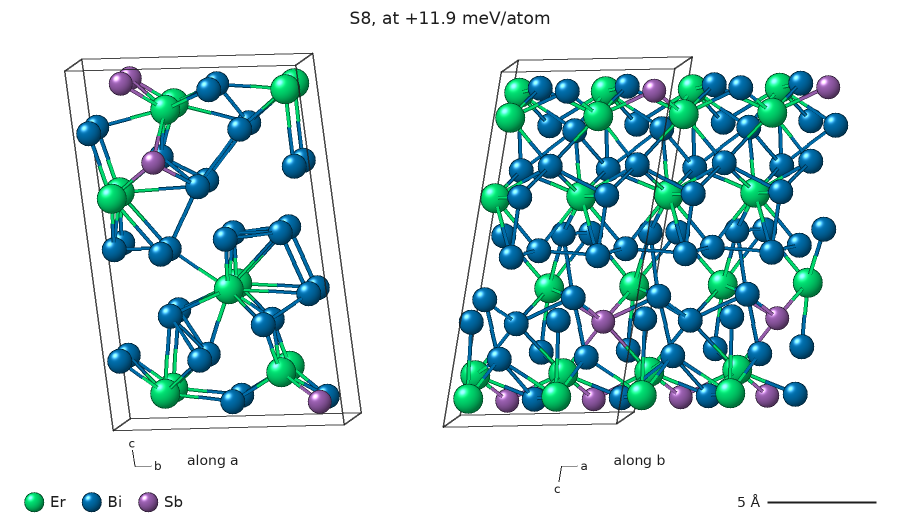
S8, at +11.9 meV/atom, seen along a (left) and along b (right), with its conventional cell outlined.

S9, with 24 atoms in the cell that was calculated:
Pm; a 10.319, b 4.231, c 16.507, α 90.0, β 90.6, γ 90.0
Er 1a 0.548 0.000 0.626
Er 1a 0.764 0.000 0.866
Er 1b 0.288 0.500 0.918
Er 1b 0.062 0.500 0.128
Er 1a 0.552 0.000 0.076
Er 1b 0.837 0.500 0.354
Bi 1a 0.921 0.000 0.663
Bi 1a 0.106 0.000 0.814
Bi 1a 0.769 0.000 0.490
Bi 1b 0.318 0.500 0.690
Bi 1b 0.718 0.500 0.724
Bi 1b 0.980 0.500 0.930
Bi 1a 0.454 0.000 0.811
Bi 1b 0.036 0.500 0.519
Bi 1b 0.529 0.500 0.470
Bi 1a 0.016 0.000 0.269
Bi 1a 0.859 0.000 0.056
Bi 1b 0.373 0.500 0.179
Bi 1b 0.205 0.500 0.357
Bi 1b 0.730 0.500 0.178
Bi 1a 0.576 0.000 0.292
Bi 1a 0.280 0.000 0.513
Sb 1b 0.586 0.500 0.945
Sb 1a 0.248 0.000 0.054
Er has 8 to 13 neighbours at 3.05–4.23 Å (uncounted ones from 3.73); Bi has 5 to 9 neighbours at 3.11–4.05 Å (uncounted ones from 3.34); Sb has 5 or 7 neighbours at 3.05–3.21 Å.
Volume 30.02 Å³/atom. Energy +12.0 meV/atom.

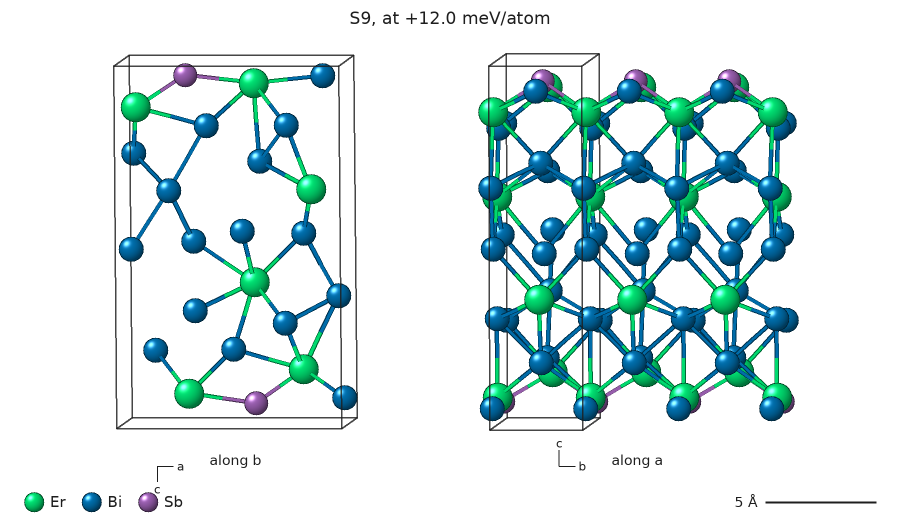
S9, at +12.0 meV/atom, seen along b (left) and along a (right), with its conventional cell outlined.

S10, with 48 atoms in the cell that was calculated:
P1; a 8.466, b 11.169, c 16.832, α 79.9, β 82.8, γ 67.7
Er 0.500 0.454 0.367
Er 0.150 0.278 0.140
Er 0.657 0.791 0.085
Er 0.294 0.623 0.876
Er 0.292 0.092 0.923
Er 0.722 0.886 0.639
Er 0.012 0.454 0.367
Er 0.651 0.278 0.140
Er 0.156 0.794 0.085
Er 0.794 0.623 0.876
Er 0.803 0.092 0.923
Er 0.221 0.885 0.639
Bi 0.679 0.102 0.356
Bi 0.813 0.491 0.064
Bi 0.802 0.953 0.185
Bi 0.598 0.191 0.528
Bi 0.640 0.716 0.302
Bi 0.853 0.303 0.279
Bi 0.981 0.593 0.187
Bi 0.354 0.697 0.483
Bi 0.235 0.419 0.519
Bi 0.895 0.528 0.656
Bi 0.469 0.301 0.820
Bi 0.190 0.102 0.356
Bi 0.044 0.694 0.733
Bi 0.398 0.526 0.657
Bi 0.846 0.104 0.707
Bi 0.988 0.927 0.489
Bi 0.312 0.492 0.064
Bi 0.301 0.953 0.185
Bi 0.097 0.190 0.528
Bi 0.140 0.717 0.303
Bi 0.505 0.108 0.060
Bi 0.480 0.593 0.187
Bi 0.856 0.698 0.483
Bi 0.735 0.421 0.516
Bi 0.544 0.695 0.733
Bi 0.647 0.943 0.824
Bi 0.142 0.394 0.939
Bi 0.968 0.303 0.819
Bi 0.148 0.942 0.822
Bi 0.490 0.924 0.490
Bi 0.346 0.104 0.707
Bi 0.643 0.394 0.939
Sb 0.007 0.104 0.064
Sb 0.443 0.786 0.954
Sb 0.943 0.786 0.954
Sb 0.355 0.300 0.278
Er has 10 to 12 neighbours at 3.05–4.25 Å (uncounted ones from 3.92); Bi has 5 to 9 neighbours at 3.06–3.94 Å (uncounted ones from 3.30); Sb has 5 to 7 neighbours at 3.05–3.17 Å.
Volume 30.14 Å³/atom. Energy +12.1 meV/atom.

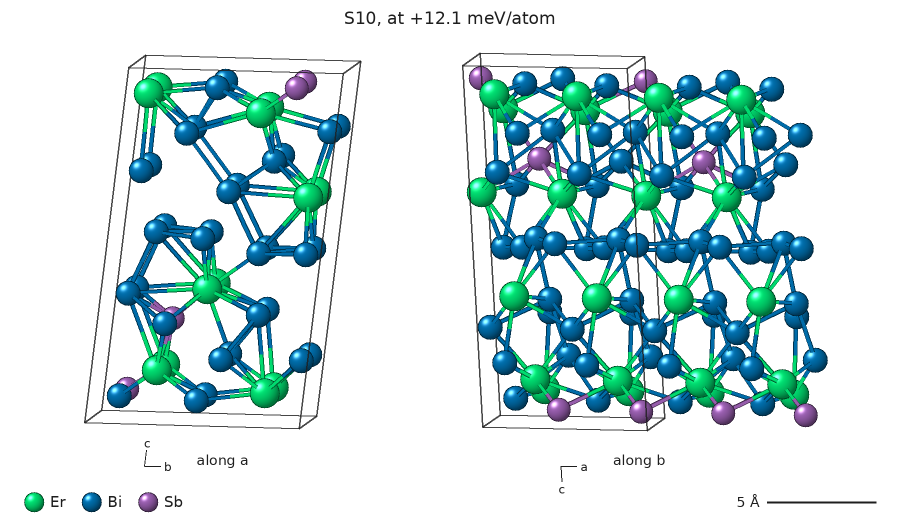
S10, at +12.1 meV/atom, seen along a (left) and along b (right), with its conventional cell outlined.

S11, with 48 atoms in the cell that was calculated:
P1; a 8.459, b 11.179, c 16.831, α 79.8, β 82.8, γ 67.8
Er 0.055 0.451 0.369
Er 0.200 0.277 0.143
Er 0.712 0.790 0.086
Er 0.346 0.621 0.875
Er 0.355 0.089 0.920
Er 0.275 0.878 0.641
Er 0.567 0.451 0.369
Er 0.708 0.277 0.143
Er 0.213 0.789 0.086
Er 0.853 0.621 0.875
Er 0.853 0.090 0.920
Er 0.784 0.878 0.641
Bi 0.744 0.098 0.357
Bi 0.867 0.490 0.064
Bi 0.061 0.105 0.061
Bi 0.152 0.186 0.529
Bi 0.696 0.713 0.304
Bi 0.356 0.950 0.186
Bi 0.909 0.694 0.484
Bi 0.790 0.417 0.521
Bi 0.445 0.525 0.658
Bi 0.537 0.590 0.188
Bi 0.025 0.299 0.820
Bi 0.236 0.099 0.357
Bi 0.600 0.690 0.734
Bi 0.958 0.525 0.658
Bi 0.403 0.098 0.707
Bi 0.544 0.923 0.492
Bi 0.368 0.488 0.065
Bi 0.197 0.711 0.304
Bi 0.654 0.186 0.529
Bi 0.858 0.950 0.186
Bi 0.408 0.300 0.280
Bi 0.560 0.106 0.062
Bi 0.036 0.590 0.188
Bi 0.412 0.694 0.484
Bi 0.291 0.416 0.517
Bi 0.203 0.939 0.823
Bi 0.198 0.390 0.940
Bi 0.523 0.299 0.820
Bi 0.704 0.939 0.823
Bi 0.046 0.920 0.490
Bi 0.902 0.100 0.707
Bi 0.698 0.392 0.939
Sb 0.910 0.296 0.280
Sb 0.998 0.784 0.955
Sb 0.499 0.782 0.954
Sb 0.101 0.689 0.733
Er has 10 to 12 neighbours at 3.05–4.29 Å (uncounted ones from 3.89); Bi has 4 to 9 neighbours at 3.05–3.89 Å (uncounted ones from 3.30); Sb has 5 or 6 neighbours at 3.05–3.15 Å.
Volume 30.14 Å³/atom. Energy +12.7 meV/atom.

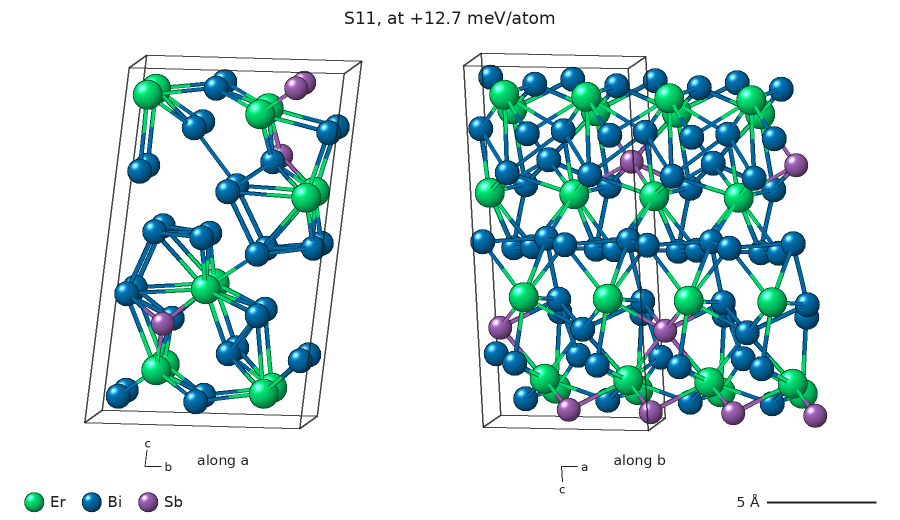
S11, at +12.7 meV/atom, seen along a (left) and along b (right), with its conventional cell outlined.

S12, with 48 atoms in the cell that was calculated:
P1; a 8.476, b 11.164, c 16.829, α 79.7, β 82.8, γ 67.7
Er 0.081 0.460 0.373
Er 0.223 0.285 0.141
Er 0.736 0.791 0.087
Er 0.368 0.627 0.877
Er 0.376 0.095 0.922
Er 0.296 0.883 0.644
Er 0.582 0.460 0.373
Er 0.730 0.285 0.141
Er 0.236 0.794 0.089
Er 0.875 0.627 0.880
Er 0.875 0.097 0.922
Er 0.807 0.884 0.644
Bi 0.762 0.102 0.359
Bi 0.878 0.956 0.188
Bi 0.175 0.192 0.531
Bi 0.719 0.718 0.306
Bi 0.932 0.304 0.282
Bi 0.084 0.109 0.063
Bi 0.057 0.594 0.189
Bi 0.933 0.700 0.487
Bi 0.812 0.423 0.523
Bi 0.623 0.696 0.737
Bi 0.047 0.306 0.823
Bi 0.266 0.102 0.359
Bi 0.225 0.946 0.825
Bi 0.979 0.530 0.661
Bi 0.425 0.105 0.709
Bi 0.218 0.398 0.944
Bi 0.567 0.927 0.494
Bi 0.390 0.495 0.066
Bi 0.381 0.956 0.188
Bi 0.677 0.192 0.531
Bi 0.220 0.716 0.304
Bi 0.431 0.306 0.281
Bi 0.583 0.111 0.064
Bi 0.563 0.594 0.189
Bi 0.432 0.700 0.487
Bi 0.314 0.420 0.522
Bi 0.544 0.307 0.824
Bi 0.469 0.531 0.661
Bi 0.726 0.945 0.825
Bi 0.068 0.928 0.491
Bi 0.924 0.106 0.709
Bi 0.722 0.399 0.943
Sb 0.890 0.495 0.066
Sb 0.520 0.788 0.957
Sb 0.122 0.694 0.736
Sb 0.021 0.790 0.957
Er has 10 to 12 neighbours at 3.04–4.24 Å (uncounted ones from 3.84); Bi has 4 to 8 neighbours at 3.05–3.92 Å (uncounted ones from 3.30); Sb has 5 to 8 neighbours at 3.04–3.22 Å (uncounted ones from 3.30).
Volume 30.14 Å³/atom. Energy +13.1 meV/atom.

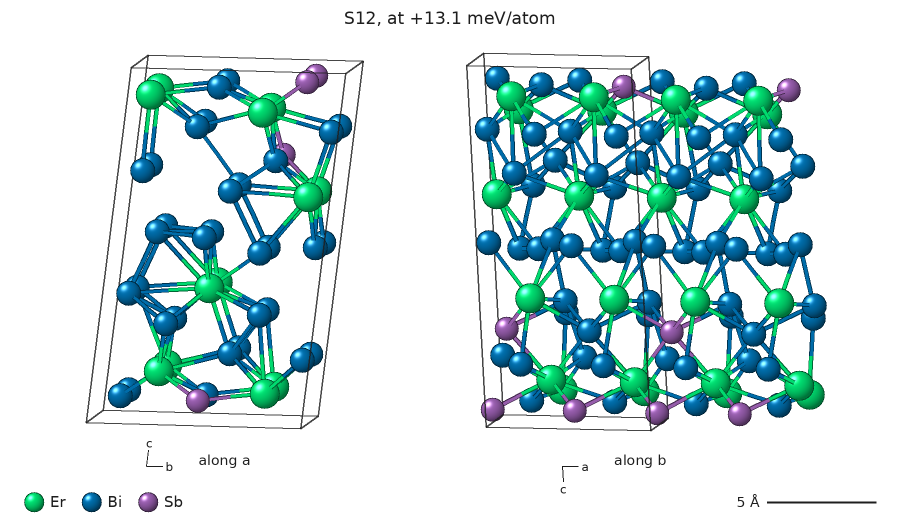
S12, at +13.1 meV/atom, seen along a (left) and along b (right), with its conventional cell outlined.

S13, with 48 atoms in the cell that was calculated:
Cm; a 20.593, b 8.472, c 19.359, α 90.0, β 121.4, γ 90.0
Er 2a 0.460 0.000 0.374
Er 2a 0.446 0.000 0.131
Er 4b 0.185 0.745 0.085
Er 4b 0.462 0.242 0.871
Er 2a 0.736 0.000 0.924
Er 4b 0.740 0.751 0.646
Er 2a 0.461 0.500 0.374
Er 2a 0.448 0.500 0.133
Er 2a 0.739 0.500 0.925
Bi 2a 0.628 0.500 0.337
Bi 2a 0.142 0.000 0.184
Bi 2a 0.639 0.000 0.510
Bi 4b 0.313 0.750 0.311
Bi 4b 0.496 0.751 0.275
Bi 4b 0.522 0.752 0.067
Bi 2a 0.320 0.000 0.189
Bi 4b 0.258 0.751 0.482
Bi 4b 0.529 0.750 0.530
Bi 2a 0.373 0.500 0.731
Bi 2a 0.900 0.000 0.944
Bi 4b 0.596 0.750 0.822
Bi 4b 0.424 0.252 0.643
Bi 4b 0.776 0.747 0.824
Bi 2a 0.644 0.000 0.709
Bi 2a 0.629 0.000 0.339
Bi 2a 0.143 0.500 0.186
Bi 2a 0.639 0.500 0.510
Bi 2a 0.322 0.500 0.191
Bi 2a 0.383 0.500 0.487
Bi 2a 0.371 0.000 0.728
Bi 2a 0.642 0.500 0.708
Bi 2a 0.384 0.000 0.488
Bi 2a 0.594 0.500 0.948
Sb 4b 0.319 0.749 0.055
Sb 2a 0.596 0.000 0.947
Sb 2a 0.900 0.500 0.944
Er has 9 to 13 neighbours at 3.04–4.24 Å (uncounted ones from 3.82); Bi has 5 to 9 neighbours at 3.11–4.06 Å (uncounted ones from 3.18); Sb has 5 to 8 neighbours at 3.04–3.21 Å.
Volume 30.02 Å³/atom. Energy +13.2 meV/atom.

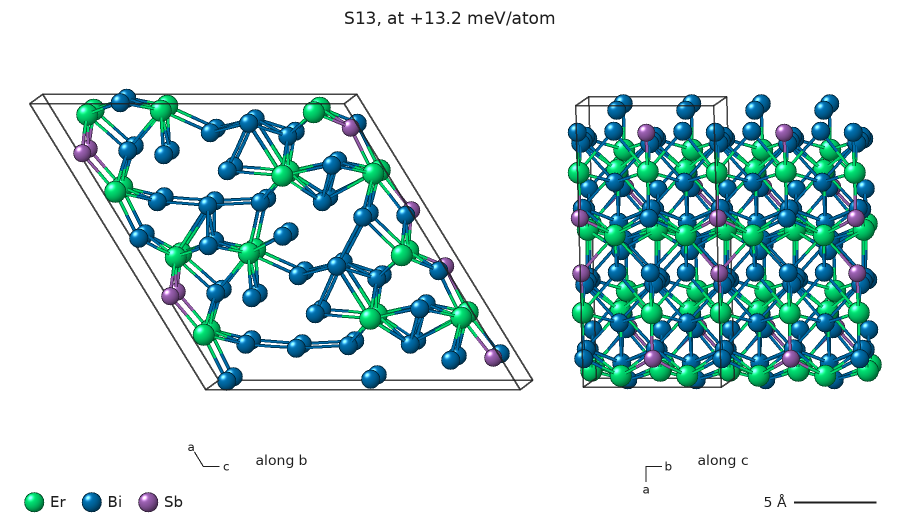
S13, at +13.2 meV/atom, seen along b (left) and along c (right), with its conventional cell outlined.

S14, with 48 atoms in the cell that was calculated:
Cm; a 20.648, b 8.461, c 19.367, α 90.0, β 121.5, γ 90.0
Er 2a 0.962 0.500 0.374
Er 2a 0.948 0.500 0.134
Er 4b 0.686 0.246 0.085
Er 4b 0.963 0.742 0.868
Er 2a 0.237 0.500 0.924
Er 4b 0.244 0.246 0.647
Er 2a 0.961 0.000 0.374
Er 2a 0.948 0.000 0.133
Er 2a 0.238 0.000 0.924
Bi 2a 0.130 0.000 0.337
Bi 2a 0.646 0.500 0.186
Bi 2a 0.141 0.500 0.512
Bi 4b 0.814 0.250 0.310
Bi 4b 0.997 0.249 0.276
Bi 4b 0.024 0.250 0.069
Bi 2a 0.821 0.500 0.189
Bi 4b 0.759 0.249 0.481
Bi 4b 0.030 0.250 0.530
Bi 2a 0.873 0.000 0.730
Bi 2a 0.401 0.500 0.943
Bi 4b 0.096 0.252 0.821
Bi 4b 0.923 0.745 0.644
Bi 4b 0.275 0.250 0.822
Bi 2a 0.143 0.500 0.707
Bi 2a 0.129 0.500 0.339
Bi 2a 0.645 0.000 0.187
Bi 2a 0.139 0.000 0.509
Bi 2a 0.822 0.000 0.190
Bi 2a 0.886 0.000 0.489
Bi 2a 0.400 0.000 0.945
Bi 2a 0.142 0.000 0.707
Bi 2a 0.883 0.500 0.487
Bi 2a 0.094 0.000 0.947
Sb 4b 0.820 0.250 0.055
Sb 2a 0.097 0.500 0.946
Sb 2a 0.873 0.500 0.728
Er has 9 to 13 neighbours at 3.05–4.23 Å (uncounted ones from 3.73); Bi has 5 to 10 neighbours at 3.11–3.98 Å (uncounted ones from 3.34); Sb has 5 to 7 neighbours at 3.05–3.20 Å.
Volume 30.04 Å³/atom. Energy +13.3 meV/atom.

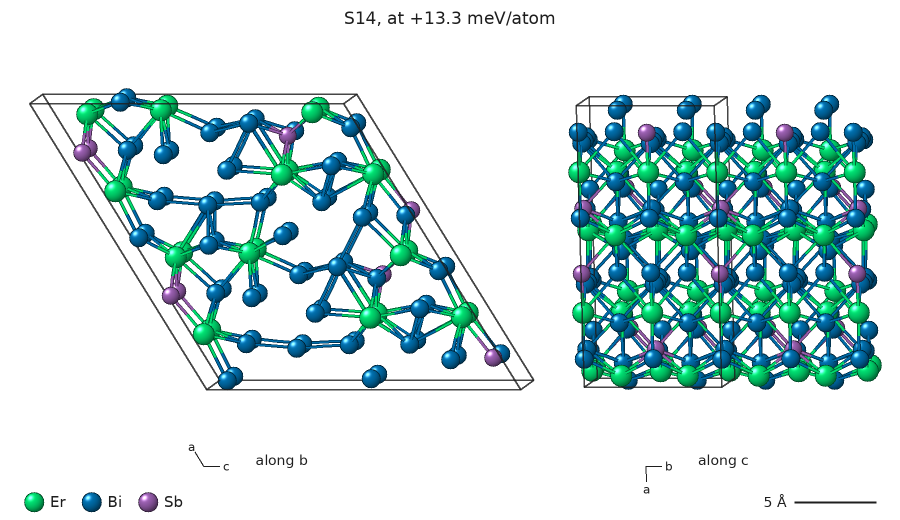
S14, at +13.3 meV/atom, seen along b (left) and along c (right), with its conventional cell outlined.

S15, with 48 atoms in the cell that was calculated:
P1; a 4.244, b 10.364, c 33.223, α 82.8, β 89.9, γ 89.8
Er 0.006 0.291 0.421
Er 0.506 0.810 0.396
Er 0.507 0.635 0.292
Er 0.008 0.105 0.317
Er 0.511 0.892 0.175
Er 0.005 0.481 0.536
Er 0.504 0.263 0.912
Er 0.999 0.785 0.889
Er 0.005 0.611 0.781
Er 0.006 0.472 0.672
Er 0.504 0.084 0.809
Er 0.005 0.856 0.673
Bi 0.501 0.090 0.024
Bi 0.506 0.507 0.386
Bi 0.005 0.970 0.448
Bi 0.293 0.486 0.037
Bi 0.506 0.171 0.114
Bi 0.983 0.751 0.994
Bi 0.506 0.320 0.492
Bi 0.006 0.614 0.447
Bi 0.526 0.704 0.096
Bi 0.004 0.386 0.122
Bi 0.501 0.535 0.180
Bi 0.508 0.310 0.263
Bi 0.008 0.705 0.221
Bi 0.007 0.114 0.206
Bi 0.021 0.920 0.098
Bi 0.509 0.957 0.266
Bi 0.007 0.408 0.323
Bi 0.007 0.127 0.535
Bi 0.006 0.483 0.878
Bi 0.480 0.942 0.940
Bi 0.005 0.187 0.627
Bi 0.505 0.746 0.505
Bi 0.001 0.284 0.986
Bi 0.513 0.577 0.940
Bi 0.006 0.701 0.596
Bi 0.506 0.437 0.606
Bi 0.007 0.286 0.755
Bi 0.506 0.646 0.709
Bi 0.504 0.081 0.703
Bi 0.505 0.933 0.597
Bi 0.005 0.922 0.763
Bi 0.508 0.387 0.814
Sb 0.507 0.116 0.386
Sb 0.006 0.799 0.330
Sb 0.005 0.093 0.876
Sb 0.503 0.770 0.824
Er has 9 to 14 neighbours at 3.05–4.24 Å (uncounted ones from 3.91); Bi has 4 to 10 neighbours at 3.07–4.00 Å (uncounted ones from 3.29); Sb has 5 to 7 neighbours at 3.05–3.24 Å (uncounted ones from 3.21).
Volume 30.21 Å³/atom. Energy +13.4 meV/atom.

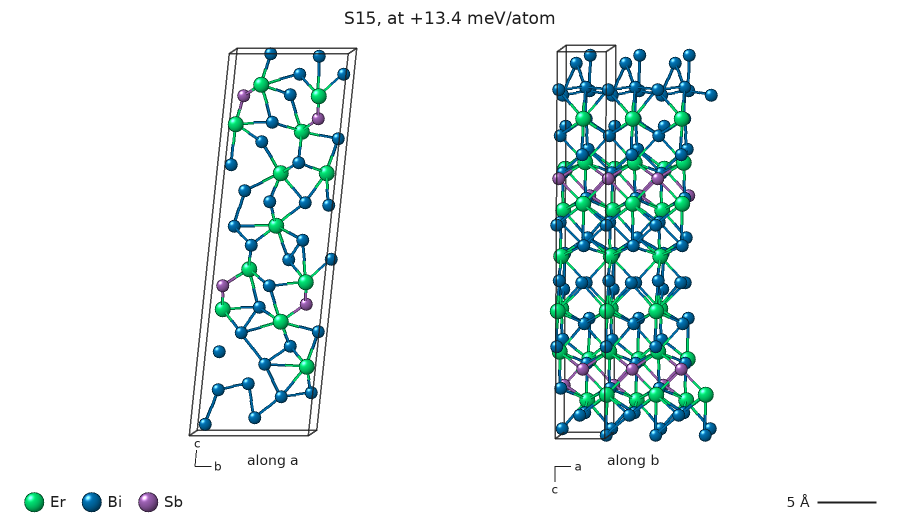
S15, at +13.4 meV/atom, seen along a (left) and along b (right), with its conventional cell outlined.

S16, with 48 atoms in the cell that was calculated:
P1; a 8.457, b 11.179, c 16.827, α 79.8, β 82.8, γ 67.8
Er 0.078 0.453 0.367
Er 0.220 0.279 0.139
Er 0.737 0.794 0.087
Er 0.365 0.622 0.871
Er 0.369 0.095 0.922
Er 0.296 0.884 0.640
Er 0.588 0.454 0.367
Er 0.734 0.280 0.139
Er 0.228 0.794 0.087
Er 0.880 0.623 0.871
Er 0.879 0.094 0.922
Er 0.803 0.885 0.641
Bi 0.764 0.104 0.356
Bi 0.889 0.495 0.062
Bi 0.879 0.956 0.185
Bi 0.174 0.191 0.528
Bi 0.718 0.717 0.302
Bi 0.058 0.593 0.187
Bi 0.930 0.700 0.481
Bi 0.810 0.423 0.518
Bi 0.468 0.529 0.656
Bi 0.522 0.781 0.954
Bi 0.046 0.303 0.818
Bi 0.258 0.103 0.355
Bi 0.621 0.695 0.732
Bi 0.978 0.531 0.655
Bi 0.423 0.104 0.706
Bi 0.565 0.928 0.491
Bi 0.389 0.492 0.063
Bi 0.376 0.955 0.184
Bi 0.674 0.192 0.528
Bi 0.219 0.714 0.303
Bi 0.431 0.303 0.276
Bi 0.581 0.111 0.060
Bi 0.558 0.594 0.186
Bi 0.433 0.699 0.482
Bi 0.312 0.422 0.515
Bi 0.224 0.943 0.822
Bi 0.220 0.394 0.938
Bi 0.546 0.301 0.818
Bi 0.724 0.944 0.823
Bi 0.067 0.926 0.489
Bi 0.923 0.106 0.705
Bi 0.719 0.397 0.937
Sb 0.932 0.300 0.278
Sb 0.084 0.104 0.062
Sb 0.020 0.787 0.954
Sb 0.122 0.694 0.730
Er has 10 or 11 neighbours at 3.05–4.23 Å (uncounted ones from 3.83); Bi has 4 to 9 neighbours at 3.05–3.86 Å (uncounted ones from 3.29); Sb has 5 to 7 neighbours at 3.05–3.17 Å.
Volume 30.13 Å³/atom. Energy +13.5 meV/atom.

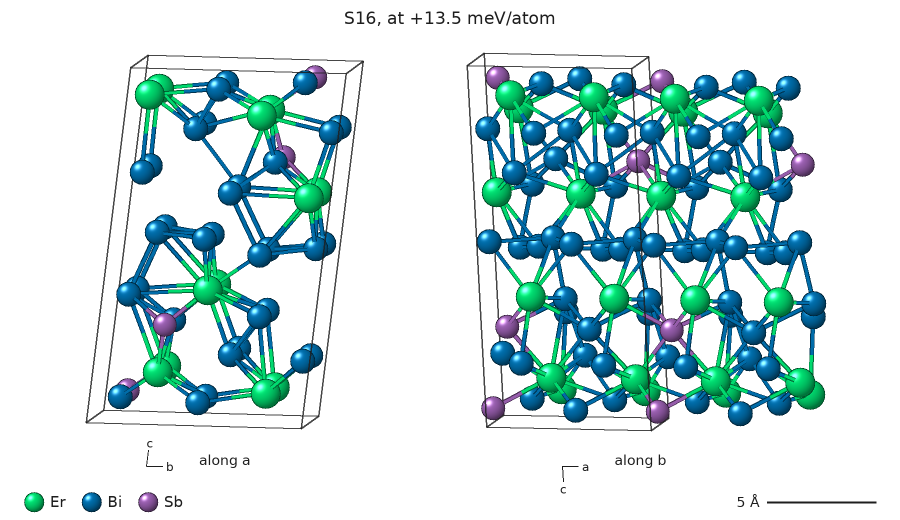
S16, at +13.5 meV/atom, seen along a (left) and along b (right), with its conventional cell outlined.

S17, with 48 atoms in the cell that was calculated:
P1; a 8.471, b 11.149, c 16.861, α 94.8, β 97.2, γ 112.3
Er 0.563 0.551 0.373
Er 0.084 0.723 0.146
Er 0.566 0.211 0.091
Er 0.604 0.381 0.883
Er 0.624 0.908 0.924
Er 0.409 0.116 0.645
Er 0.053 0.551 0.373
Er 0.591 0.723 0.148
Er 0.068 0.212 0.091
Er 0.096 0.381 0.883
Er 0.124 0.907 0.926
Er 0.908 0.116 0.645
Bi 0.226 0.904 0.361
Bi 0.211 0.513 0.070
Bi 0.261 0.050 0.191
Bi 0.229 0.813 0.533
Bi 0.162 0.290 0.309
Bi 0.360 0.702 0.284
Bi 0.902 0.896 0.066
Bi 0.942 0.410 0.193
Bi 0.465 0.306 0.488
Bi 0.862 0.584 0.525
Bi 0.093 0.474 0.661
Bi 0.749 0.695 0.828
Bi 0.735 0.903 0.361
Bi 0.778 0.308 0.739
Bi 0.590 0.475 0.662
Bi 0.065 0.897 0.712
Bi 0.103 0.080 0.496
Bi 0.713 0.511 0.069
Bi 0.763 0.051 0.191
Bi 0.728 0.813 0.533
Bi 0.660 0.288 0.309
Bi 0.404 0.894 0.067
Bi 0.443 0.411 0.193
Bi 0.962 0.306 0.488
Bi 0.361 0.582 0.522
Bi 0.278 0.308 0.740
Bi 0.424 0.059 0.828
Bi 0.238 0.695 0.828
Bi 0.927 0.059 0.828
Bi 0.601 0.076 0.495
Bi 0.566 0.896 0.714
Bi 0.479 0.608 0.946
Sb 0.787 0.215 0.960
Sb 0.287 0.217 0.960
Sb 0.863 0.705 0.285
Sb 0.979 0.608 0.947
Er has 10 to 12 neighbours at 3.05–4.24 Å (uncounted ones from 3.81); Bi has 4 to 9 neighbours at 3.06–3.96 Å (uncounted ones from 3.30); Sb has 5 to 8 neighbours at 3.05–3.37 Å (uncounted ones from 3.30).
Volume 30.13 Å³/atom. Energy +13.6 meV/atom.

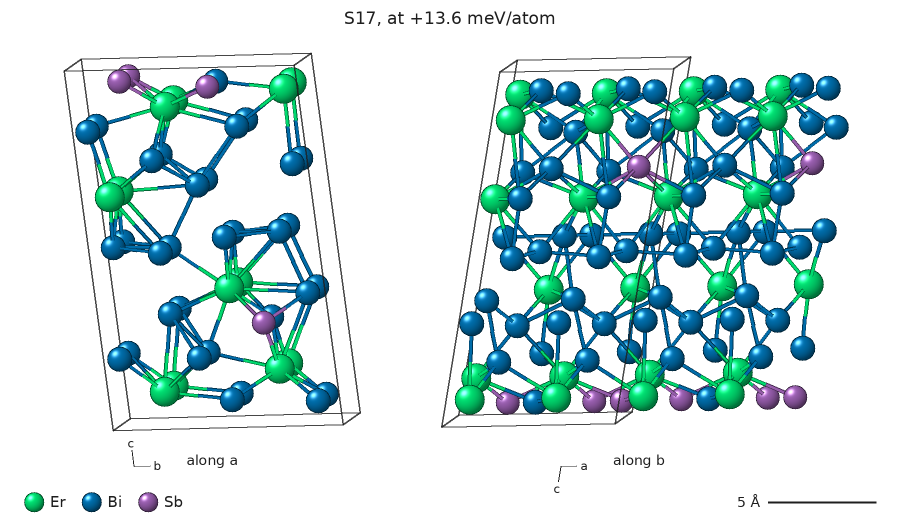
S17, at +13.6 meV/atom, seen along a (left) and along b (right), with its conventional cell outlined.
